# Inelastic neutron scattering: K2Ti3Al4SN8, polymorph F3

The nominal charges in K2Ti3Al4SN8 are K +1, Ti +4, Al +3, S -2 and N -3.

The phonons here are calculated in the learned interatomic potential that was used for the structure search.

A neutron that creates a phonon loses that phonon's energy, so the scattering at each momentum transfer Q maps the spectrum. For one mode of angular frequency ω and eigenvector e, the strength is |Σ b·exp(−Q·U·Q/2)·(Q·e)/√m|²·(n + 1)·ħ/(2ω). Σ runs over the primitive cell's N atoms, b is the natural element's coherent scattering length in pymatgen's table, U the atom's mean square displacement, m its mass and n the mode's occupation. The dynamical matrix is taken at Q with the atoms' positions in its phases, so e already holds the phase factor through which the atoms interfere. S(Q, E) is the sum of the strengths in an energy bin, averaged over the directions of Q, and divided by N and by the bin's width. Modes under 0.1 THz are left out.

Polymorph F3 is an ensemble of orderings. This covers ordering F3-1 (P1, 36 atoms) and ordering F3-4 (P1, 36 atoms), which stand for 76% and 24% of its weight at 300 K, each for itself and for any uncalculated orderings that are assigned to it.

## Ordering F3-1

The phonons are the learned potential's, from a supercell of 2952 atoms. In each of 40 shells of Q, 0.25 1/Å thick, 100 vectors were drawn at random. The table gives S(Q, E) in thousandths of fm² per meV and atom, averaged over ranges of Q in 1/Å. Empty rows are skipped. Below the optical modes the scattering comes from few of the vectors, and is the least sure. Warming fills the low modes, but its thermal factor also weakens every one-phonon line, so the warm spectrum can lie under the cold one at high energies.

| Energy (meV) | 20 K, Q 0 to 2 | 20 K, Q 2 to 4 | 20 K, Q 4 to 6 | 20 K, Q 6 to 8 | 20 K, Q 8 to 10 | 300 K, Q 2 to 10 |
| --- | --- | --- | --- | --- | --- | --- |
| 0.0 to 2.6 | 0.1 | 3.0 | 4.0 | 11.4 | 25.7 | 87.4 |
| 2.6 to 5.2 | 0.2 | 3.7 | 10.1 | 23.3 | 28.0 | 79.3 |
| 5.2 to 7.8 | 0.6 | 8.0 | 19.9 | 40.3 | 55.9 | 84.3 |
| 7.8 to 10.4 | 0.5 | 8.6 | 21.9 | 44.2 | 56.7 | 75.2 |
| 10.4 to 13.0 | 0.5 | 7.9 | 19.6 | 45.6 | 55.5 | 63.6 |
| 13.0 to 15.6 | 0.6 | 10.8 | 27.9 | 56.3 | 80.2 | 75.6 |
| 15.6 to 18.2 | 0.6 | 9.1 | 24.7 | 47.0 | 68.9 | 60.1 |
| 18.2 to 20.8 | 1.0 | 12.3 | 31.2 | 57.2 | 91.6 | 68.1 |
| 20.8 to 23.4 | 0.8 | 11.1 | 26.4 | 52.1 | 74.0 | 57.5 |
| 23.4 to 26.0 | 0.8 | 10.6 | 25.3 | 46.1 | 74.3 | 51.6 |
| 26.0 to 28.6 | 1.1 | 12.2 | 33.3 | 60.8 | 94.0 | 63.4 |
| 28.6 to 31.2 | 1.0 | 14.0 | 35.5 | 72.4 | 101.9 | 70.4 |
| 31.2 to 33.8 | 1.1 | 15.6 | 43.3 | 78.3 | 119.6 | 78.2 |
| 33.8 to 36.4 | 1.1 | 13.1 | 32.7 | 62.5 | 82.3 | 54.4 |
| 36.4 to 39.0 | 1.1 | 11.9 | 31.0 | 58.2 | 84.9 | 51.2 |
| 39.0 to 41.6 | 1.3 | 12.3 | 32.3 | 63.5 | 91.5 | 53.3 |
| 41.6 to 44.2 | 1.1 | 9.4 | 24.1 | 43.3 | 66.2 | 37.8 |
| 44.2 to 46.8 | 1.1 | 9.1 | 22.7 | 45.6 | 66.6 | 37.3 |
| 46.8 to 49.4 | 1.2 | 10.0 | 24.8 | 50.6 | 63.9 | 38.2 |
| 49.4 to 52.0 | 1.4 | 14.0 | 33.2 | 60.5 | 90.3 | 50.5 |
| 52.0 to 54.6 | 1.6 | 12.4 | 30.2 | 59.8 | 88.1 | 47.7 |
| 54.6 to 57.1 | 1.8 | 13.1 | 39.5 | 66.8 | 92.3 | 52.1 |
| 57.1 to 59.7 | 1.7 | 13.8 | 36.2 | 58.5 | 91.8 | 48.6 |
| 59.7 to 62.3 | 1.3 | 10.5 | 26.9 | 51.1 | 70.8 | 38.4 |
| 62.3 to 64.9 | 0.9 | 5.1 | 14.2 | 27.7 | 41.4 | 21.0 |
| 64.9 to 67.5 | 1.5 | 8.3 | 21.7 | 39.3 | 57.2 | 29.9 |
| 67.5 to 70.1 | 1.5 | 7.4 | 20.0 | 36.7 | 52.3 | 27.4 |
| 70.1 to 72.7 | 0.4 | 3.1 | 5.9 | 11.4 | 22.5 | 9.8 |
| 72.7 to 75.3 | 1.5 | 8.0 | 21.3 | 38.7 | 62.2 | 30.4 |
| 75.3 to 77.9 | 1.2 | 7.9 | 21.6 | 40.9 | 61.3 | 30.6 |
| 77.9 to 80.5 | 0.3 | 3.9 | 10.3 | 18.7 | 27.6 | 13.9 |
| 80.5 to 83.1 | 2.0 | 23.2 | 61.3 | 108.1 | 179.0 | 88.4 |
| 83.1 to 85.7 | 3.3 | 22.2 | 59.3 | 106.0 | 163.1 | 80.6 |
| 85.7 to 88.3 | 3.1 | 17.4 | 47.9 | 84.6 | 131.7 | 65.8 |
| 88.3 to 90.9 | 2.8 | 12.7 | 33.4 | 63.7 | 94.0 | 47.5 |
| 90.9 to 93.5 | 2.0 | 7.7 | 19.3 | 37.8 | 59.0 | 28.6 |
| 93.5 to 96.1 | 1.7 | 7.2 | 17.6 | 33.4 | 47.9 | 24.1 |
| 96.1 to 98.7 | 1.3 | 5.7 | 13.6 | 24.7 | 38.8 | 18.6 |
| 98.7 to 101.3 | 1.2 | 4.8 | 12.8 | 21.8 | 33.3 | 16.1 |
| 101.3 to 103.9 | 0.9 | 4.0 | 9.2 | 14.2 | 24.9 | 11.6 |
| 103.9 to 106.5 | 0.4 | 1.7 | 5.8 | 7.5 | 14.2 | 6.7 |
| 106.5 to 109.1 | 0.3 | 1.5 | 3.8 | 5.6 | 10.8 | 5.0 |
| 109.1 to 111.7 | 0.2 | 1.2 | 2.6 | 4.4 | 6.3 | 3.3 |
| 111.7 to 114.3 | 0.1 | 0.4 | 0.8 | 1.1 | 2.9 | 1.2 |

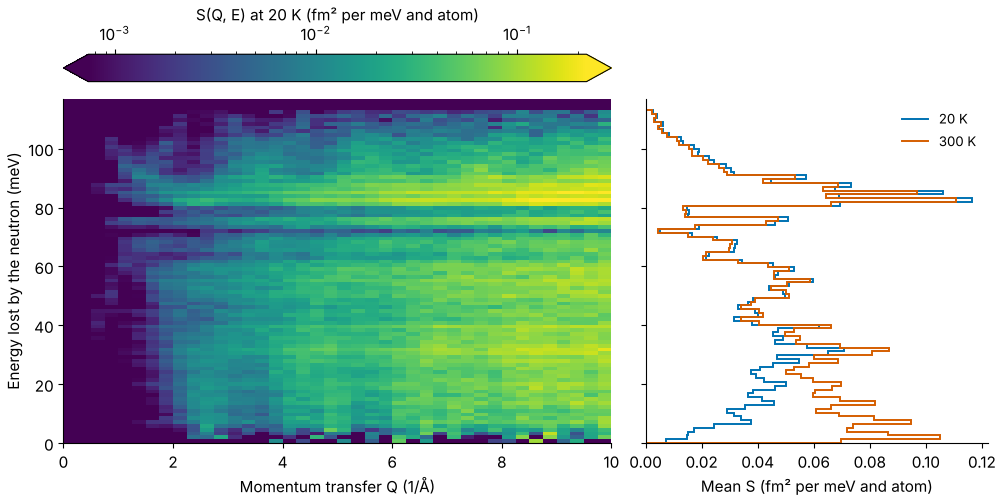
The coherent one-phonon scattering by a powder of ordering F3-1 at 20 K (left, on a logarithmic scale), and its mean over Q from 2 to 10 1/Å at two temperatures (right). The speckle comes from sampling 100 vectors in each shell of Q.

These are the peaks of the mean spectrum at 20 K. A peak is a bin, 1.30 meV wide, that stands over three combined standard errors above the dip between it and any higher one. The search starts after the first bin that lies wholly above 0.1 THz, and at most the ten highest are listed.

| Energy (meV) | THz | S (fm² per meV and atom) | Standard error of S over ten batches of directions |
| --- | --- | --- | --- |
| 13.6 | 3.30 | 0.0459 | ±0.0017 |
| 20.1 | 4.87 | 0.0501 | ±0.0021 |
| 27.9 | 6.75 | 0.0548 | ±0.0010 |
| 31.8 | 7.69 | 0.0708 | ±0.0029 |
| 39.6 | 9.58 | 0.0618 | ±0.0024 |
| 55.2 | 13.35 | 0.0596 | ±0.0020 |
| 76.0 | 18.37 | 0.0507 | ±0.0014 |
| 82.5 | 19.94 | 0.1164 | ±0.0012 |
| 85.1 | 20.57 | 0.1061 | ±0.0016 |
| 90.3 | 21.83 | 0.0573 | ±0.0020 |

## Ordering F3-4

The phonons are the learned potential's, from a supercell of 2952 atoms. In each of 40 shells of Q, 0.25 1/Å thick, 100 vectors were drawn at random. The table gives S(Q, E) in thousandths of fm² per meV and atom, averaged over ranges of Q in 1/Å. Empty rows are skipped. Below the optical modes the scattering comes from few of the vectors, and is the least sure. Warming fills the low modes, but its thermal factor also weakens every one-phonon line, so the warm spectrum can lie under the cold one at high energies.

| Energy (meV) | 20 K, Q 0 to 2 | 20 K, Q 2 to 4 | 20 K, Q 4 to 6 | 20 K, Q 6 to 8 | 20 K, Q 8 to 10 | 300 K, Q 2 to 10 |
| --- | --- | --- | --- | --- | --- | --- |
| 0.0 to 2.6 | 0.3 | 2.9 | 5.0 | 14.0 | 63.0 | 135.4 |
| 2.6 to 5.2 | 0.3 | 5.3 | 12.8 | 29.0 | 37.3 | 94.9 |
| 5.2 to 7.8 | 0.6 | 8.2 | 16.4 | 38.7 | 52.8 | 82.1 |
| 7.8 to 10.4 | 0.5 | 8.6 | 19.3 | 39.4 | 56.8 | 72.8 |
| 10.4 to 13.0 | 0.4 | 7.0 | 18.3 | 39.9 | 53.8 | 60.8 |
| 13.0 to 15.6 | 0.6 | 10.8 | 26.8 | 53.4 | 82.2 | 74.2 |
| 15.6 to 18.2 | 0.6 | 9.2 | 25.6 | 46.6 | 70.6 | 61.2 |
| 18.2 to 20.8 | 0.9 | 11.5 | 27.7 | 54.0 | 84.6 | 63.7 |
| 20.8 to 23.4 | 0.8 | 11.1 | 28.2 | 50.9 | 78.2 | 58.9 |
| 23.4 to 26.0 | 0.9 | 11.8 | 27.4 | 52.6 | 80.2 | 57.1 |
| 26.0 to 28.6 | 1.1 | 11.9 | 32.5 | 61.5 | 89.6 | 62.2 |
| 28.6 to 31.2 | 1.1 | 15.2 | 40.0 | 74.8 | 117.1 | 78.1 |
| 31.2 to 33.8 | 1.0 | 14.0 | 40.8 | 72.2 | 115.4 | 74.3 |
| 33.8 to 36.4 | 1.0 | 12.9 | 31.7 | 56.3 | 77.6 | 51.5 |
| 36.4 to 39.0 | 1.2 | 12.5 | 31.9 | 59.3 | 86.2 | 52.6 |
| 39.0 to 41.6 | 1.3 | 12.3 | 30.7 | 62.4 | 85.3 | 51.3 |
| 41.6 to 44.2 | 1.0 | 7.9 | 22.2 | 41.0 | 54.7 | 34.2 |
| 44.2 to 46.8 | 1.3 | 10.4 | 26.5 | 48.7 | 72.4 | 40.5 |
| 46.8 to 49.4 | 0.9 | 9.4 | 23.0 | 44.7 | 60.8 | 36.4 |
| 49.4 to 52.0 | 1.4 | 15.2 | 34.8 | 67.3 | 92.0 | 54.0 |
| 52.0 to 54.6 | 1.6 | 12.0 | 32.7 | 58.6 | 88.2 | 49.1 |
| 54.6 to 57.2 | 1.8 | 13.6 | 39.7 | 68.1 | 101.1 | 55.8 |
| 57.2 to 59.8 | 1.5 | 14.6 | 35.9 | 65.1 | 94.1 | 51.5 |
| 59.8 to 62.4 | 1.4 | 10.9 | 27.7 | 52.2 | 75.2 | 40.9 |
| 62.4 to 65.0 | 0.9 | 5.0 | 14.1 | 26.4 | 36.6 | 20.0 |
| 65.0 to 67.5 | 1.4 | 8.0 | 19.2 | 39.5 | 61.0 | 30.6 |
| 67.5 to 70.1 | 1.5 | 7.4 | 19.0 | 38.1 | 50.2 | 27.3 |
| 70.1 to 72.7 | 0.5 | 2.5 | 5.9 | 10.2 | 18.0 | 8.6 |
| 72.7 to 75.3 | 1.3 | 7.1 | 17.3 | 33.1 | 51.3 | 25.5 |
| 75.3 to 77.9 | 1.2 | 7.8 | 22.3 | 41.7 | 59.6 | 30.8 |
| 77.9 to 80.5 | 0.5 | 6.5 | 16.5 | 31.3 | 47.9 | 23.8 |
| 80.5 to 83.1 | 2.2 | 23.6 | 61.8 | 110.4 | 183.3 | 89.6 |
| 83.1 to 85.7 | 3.3 | 21.9 | 59.7 | 105.1 | 157.9 | 80.5 |
| 85.7 to 88.3 | 3.1 | 16.3 | 47.3 | 81.3 | 128.0 | 64.5 |
| 88.3 to 90.9 | 2.9 | 12.3 | 32.7 | 60.4 | 95.0 | 46.7 |
| 90.9 to 93.5 | 1.9 | 7.7 | 18.9 | 37.8 | 59.0 | 28.6 |
| 93.5 to 96.1 | 1.7 | 7.5 | 17.8 | 31.8 | 47.4 | 23.9 |
| 96.1 to 98.7 | 1.3 | 5.4 | 13.0 | 25.6 | 37.5 | 18.3 |
| 98.7 to 101.3 | 1.1 | 4.3 | 12.2 | 18.9 | 31.1 | 14.7 |
| 101.3 to 103.9 | 0.9 | 4.0 | 9.5 | 15.0 | 25.1 | 11.9 |
| 103.9 to 106.5 | 0.4 | 1.6 | 5.3 | 7.4 | 14.0 | 6.4 |
| 106.5 to 109.1 | 0.3 | 1.8 | 3.9 | 6.3 | 10.7 | 5.2 |
| 109.1 to 111.7 | 0.2 | 1.3 | 2.8 | 3.9 | 7.8 | 3.6 |
| 111.7 to 114.3 | 0.0 | 0.1 | 0.3 | 0.9 | 1.8 | 0.7 |

These are the peaks of the mean spectrum at 20 K. A peak is a bin, 1.30 meV wide, that stands over three combined standard errors above the dip between it and any higher one. The search starts after the first bin that lies wholly above 0.1 THz, and at most the ten highest are listed.

| Energy (meV) | THz | S (fm² per meV and atom) | Standard error of S over ten batches of directions |
| --- | --- | --- | --- |
| 14.9 | 3.61 | 0.0460 | ±0.0024 |
| 20.1 | 4.87 | 0.0495 | ±0.0012 |
| 30.5 | 7.38 | 0.0706 | ±0.0016 |
| 39.6 | 9.58 | 0.0579 | ±0.0014 |
| 50.0 | 12.09 | 0.0531 | ±0.0012 |
| 55.2 | 13.35 | 0.0599 | ±0.0016 |
| 76.0 | 18.37 | 0.0447 | ±0.0010 |
| 82.5 | 19.95 | 0.1328 | ±0.0023 |
| 85.1 | 20.57 | 0.0909 | ±0.0018 |
| 87.7 | 21.20 | 0.0736 | ±0.0015 |

## Limits

As a test, six supercells were drawn from the harmonic phonons' own distribution of displacements, with zero-point motion. This is the rms force that the harmonic constants miss in them, as a share of the whole, at the first of 100, 300 and 600 K where it passes 40%. The test's supercell is smaller than the phonons', and has harmonic constants of its own. A large share need not shift an element's mean frequency much.

| T (K) | All atoms of ordering F3-1 | N | Al | S | K | Ti |
| --- | --- | --- | --- | --- | --- | --- |
| 600 | 39% | 37% | 23% | 30% | 37% | 54% |

| T (K) | All atoms of ordering F3-4 | N | Al | S | K | Ti |
| --- | --- | --- | --- | --- | --- | --- |
| 600 | 39% | 38% | 25% | 30% | 36% | 51% |

The bars cover the sampling alone. Incoherent scattering, absorption, scattering by several phonons and the modes' widths are left out, as is which Q and E an instrument can reach. With the force constants interpolated between the supercell's own wave vectors, ordering F3-1 has imaginary modes down to 2.50i THz, which are left out of any sum that meets them. At q = (−2/13, −5/13, 3/13) in the conventional cell's reciprocal axes, interpolation gives 2.50i THz, and a supercell that holds that wave vector gives 2.27i THz. So the structure may distort when cold, and values that hang on the lowest modes are unsure. With the force constants interpolated between the supercell's own wave vectors, ordering F3-4 has imaginary modes down to 3.53i THz, which are left out of any sum that meets them. At q = (1/6, −3/8, −1/4) in the conventional cell's reciprocal axes, interpolation gives 3.53i THz, and a supercell that holds that wave vector gives 3.33i THz. So the structure may distort when cold, and values that hang on the lowest modes are unsure. For Ti in ordering F3-1 54% of the rms force isn't harmonic at 600 K, so that element's motion is rough from there. For Ti in ordering F3-4 51% of the rms force isn't harmonic at 600 K, so that element's motion is rough from there. No separate long-range electric term is added to the phonons, so the splitting of longitudinal from transverse optical modes is missing at Γ and rough near it.
